# Absorption with the atoms in motion: Mg5Zn8Sn5O4F28, polymorph F1

The nominal charges in Mg5Zn8Sn5O4F28 are Mg +2, Zn +2, Sn +2, O -2 and F -1.

## Absorption with the atoms in motion, of Mg5Zn8Sn5O4F28 in polymorph F1

Structure: F1-1 (P1), 50 atoms; these results are for that ordering alone

Displacing a supercell's atoms lets light drive transitions that the static crystal forbids, by momentum or by symmetry, and it shifts and smears the allowed ones. So the independent-particle spectrum of the main supercell of 100 atoms, from the calculation of the gap against temperature, is compared at rest and as displaced for 300 K. Each is VASP's, in r²SCAN+rVV10 at the held density, on a 3×3×2 mesh of 9 distinct wave vectors, with Gaussians of 0.1 eV. It is used up to 7.21 eV, within which the empty bands cover every transition. The density comes from one wave vector and the mesh need not have the crystal's symmetry, so directions that should be alike can differ a little.

### At rest

The least gap on the mesh is 3.2095 eV. VASP printed these diagonal components:

```
  frequency dependent IMAGINARY DIELECTRIC FUNCTION (independent particle, no local field effects) density-density
     E(ev)      X         Y         Z
    2.000000    0.000000    0.000000    0.000000
    2.100000    0.000000    0.000000    0.000000
    2.200000    0.000000    0.000000    0.000000
    2.300000    0.000000    0.000000    0.000000
    2.400000    0.000000    0.000000    0.000000
    2.500000    0.000000    0.000000    0.000000
    2.600000    0.000000    0.000000    0.000000
    2.700000    0.000000    0.000000    0.000000
    2.800000    0.000000    0.000000    0.000000
    2.900000    0.000002    0.000003    0.000003
    3.000000    0.000348    0.000851    0.001135
    3.100000    0.010263    0.044001    0.081635
    3.200000    0.050798    0.445327    0.966152
    3.300000    0.097065    0.969646    2.089635
    3.400000    0.107732    0.978655    1.385978
    3.500000    0.097169    1.056084    0.798590
    3.600000    0.156963    0.756927    0.653896
    3.700000    0.179283    0.518169    0.738092
    3.800000    0.255180    0.339630    2.224697
    3.900000    0.409392    0.244734    3.484893
    4.000000    0.640483    0.295743    2.138435
    4.100000    0.825894    0.423213    1.573707
    4.200000    1.275148    0.599468    1.329194
    4.300000    1.503638    0.820421    1.218271
    4.400000    1.330870    0.795303    1.299325
    4.500000    1.452419    0.889735    1.562118
    4.600000    1.794734    1.178287    1.723276
    4.700000    1.920131    1.501277    1.469811
    4.800000    2.041840    2.123469    1.753049
    4.900000    1.723991    2.464917    1.932415
    5.000000    1.594464    2.440695    1.761721
    5.100000    1.926501    2.634276    1.827595
    5.200000    2.090926    2.578405    1.837765
    5.300000    2.066652    2.466753    1.696738
    5.400000    2.099485    2.300263    1.857367
    5.500000    2.331844    2.178033    1.852607
    5.600000    2.017323    2.284100    1.813054
    5.700000    1.691163    2.227663    1.980792
    5.800000    1.647217    1.838168    1.570033
    5.900000    1.943377    1.810008    1.414969
    6.000000    2.003168    1.831467    1.601065
    6.100000    1.797251    1.701696    1.542718
    6.200000    1.592473    1.613043    1.412202
    6.300000    1.579739    1.663127    1.450750
    6.400000    1.635549    1.870398    1.741776
    6.500000    1.637329    1.899837    1.728574
    6.600000    1.759945    1.717028    1.553525
    6.700000    1.856302    1.743566    1.646410
    6.800000    1.787989    1.772493    1.690235
    6.900000    1.740171    1.718401    1.555765
    7.000000    1.832270    1.687104    1.605289
    7.100000    2.105084    1.730857    1.804847
    7.200000    2.272768    1.800592    1.860543
```

### At 300 K, pattern 1, forward

The least gap on the mesh is 2.7152 eV. VASP printed these diagonal components:

```
  frequency dependent IMAGINARY DIELECTRIC FUNCTION (independent particle, no local field effects) density-density
     E(ev)      X         Y         Z
    2.000000    0.000000    0.000000    0.000000
    2.100000    0.000000    0.000000    0.000000
    2.200000    0.000000    0.000000    0.000000
    2.300000    0.000000    0.000000    0.000000
    2.400000    0.000001    0.000001    0.000000
    2.500000    0.000125    0.000312    0.000050
    2.600000    0.004010    0.010383    0.004412
    2.700000    0.025517    0.071656    0.082666
    2.800000    0.058194    0.202193    0.360119
    2.900000    0.052333    0.331192    0.591203
    3.000000    0.035823    0.379043    0.455287
    3.100000    0.030300    0.403009    0.341964
    3.200000    0.090866    0.612652    0.567888
    3.300000    0.192461    0.992333    0.688262
    3.400000    0.233485    1.088374    0.843819
    3.500000    0.280766    0.567214    1.153214
    3.600000    0.360831    0.392106    1.578195
    3.700000    0.458428    0.439506    2.086998
    3.800000    0.676923    0.464600    2.853129
    3.900000    0.937456    0.585296    2.692778
    4.000000    0.961994    0.620561    1.622573
    4.100000    1.068861    0.738086    1.407628
    4.200000    1.150525    0.906453    1.499943
    4.300000    1.369566    1.047404    1.741561
    4.400000    1.856791    1.252609    1.752942
    4.500000    1.904516    1.560975    1.703909
    4.600000    1.654789    1.713836    1.814522
    4.700000    1.686181    1.975923    1.905956
    4.800000    1.832997    2.510047    2.199337
    4.900000    2.028738    2.714815    1.993340
    5.000000    2.017256    2.713531    1.697557
    5.100000    2.026578    2.762117    1.727457
    5.200000    2.194642    2.516310    1.698044
    5.300000    2.172533    2.143927    1.522623
    5.400000    1.922343    1.663682    1.507073
    5.500000    1.736371    1.460469    1.602203
    5.600000    1.774608    1.491737    1.636263
    5.700000    1.919895    1.582341    1.688923
    5.800000    1.928376    1.590508    1.665504
    5.900000    1.936813    1.738603    1.604377
    6.000000    1.966089    1.849856    1.555499
    6.100000    1.938160    1.911332    1.442829
    6.200000    1.943170    1.978322    1.460025
    6.300000    1.936681    1.855890    1.612186
    6.400000    1.959103    1.813780    1.824457
    6.500000    1.963227    1.867883    1.734040
    6.600000    1.868487    1.892435    1.711012
    6.700000    1.811013    2.026428    1.891829
    6.800000    1.876212    2.039201    2.004776
    6.900000    1.935866    2.008988    1.960034
    7.000000    1.941578    1.835018    1.893319
    7.100000    2.071651    1.783054    1.936453
    7.200000    2.268419    1.937281    1.832402
```

### At 300 K, pattern 1, reversed

The least gap on the mesh is 2.6803 eV. VASP printed these diagonal components:

```
  frequency dependent IMAGINARY DIELECTRIC FUNCTION (independent particle, no local field effects) density-density
     E(ev)      X         Y         Z
    2.000000    0.000000    0.000000    0.000000
    2.100000    0.000000    0.000000    0.000000
    2.200000    0.000000    0.000000    0.000000
    2.300000    0.000000    0.000000    0.000000
    2.400000    0.000010    0.000006    0.000002
    2.500000    0.001123    0.000666    0.000326
    2.600000    0.019570    0.011654    0.011346
    2.700000    0.070772    0.043771    0.105835
    2.800000    0.076709    0.077503    0.260240
    2.900000    0.041006    0.151113    0.409538
    3.000000    0.023684    0.190953    0.502242
    3.100000    0.029781    0.191697    0.458599
    3.200000    0.063346    0.363766    0.727005
    3.300000    0.123197    0.649947    1.668488
    3.400000    0.196659    0.750097    2.579923
    3.500000    0.316142    0.859172    3.324856
    3.600000    0.487402    0.577976    2.323245
    3.700000    0.507667    0.415297    1.408829
    3.800000    0.593736    0.359356    1.060288
    3.900000    0.811000    0.419028    1.201272
    4.000000    0.907911    0.523240    1.325990
    4.100000    1.039683    0.670950    1.497005
    4.200000    1.144362    0.819237    1.677668
    4.300000    1.591533    0.881567    1.702230
    4.400000    1.689890    1.004862    1.591771
    4.500000    1.573486    1.109018    1.408046
    4.600000    1.538741    1.375596    1.485643
    4.700000    1.625513    1.669402    1.590240
    4.800000    1.834972    1.900050    1.533915
    4.900000    1.866331    2.222278    1.659438
    5.000000    1.877810    2.489023    2.042335
    5.100000    1.908413    2.631160    2.150186
    5.200000    1.880648    2.522832    2.279360
    5.300000    1.889676    2.285312    2.225277
    5.400000    2.007830    2.289621    2.082753
    5.500000    1.855250    2.335638    1.826510
    5.600000    1.603661    2.228524    1.672149
    5.700000    1.603520    2.135501    1.754860
    5.800000    1.603626    2.051654    1.682559
    5.900000    1.637095    2.044749    1.543915
    6.000000    1.677774    1.975148    1.625973
    6.100000    1.568458    1.872799    1.669029
    6.200000    1.489805    1.835072    1.627710
    6.300000    1.514127    1.866335    1.607667
    6.400000    1.671023    1.934661    1.691573
    6.500000    1.815015    1.967396    1.618494
    6.600000    1.933271    1.931148    1.629723
    6.700000    1.955648    1.889846    1.704776
    6.800000    2.016369    1.873144    1.811442
    6.900000    2.113762    1.830575    1.809422
    7.000000    2.235545    1.861542    1.762750
    7.100000    2.239389    1.769562    1.757567
    7.200000    2.292824    1.644880    1.891409
```

### At 300 K, pattern 2, forward

The least gap on the mesh is 2.8220 eV. VASP printed these diagonal components:

```
  frequency dependent IMAGINARY DIELECTRIC FUNCTION (independent particle, no local field effects) density-density
     E(ev)      X         Y         Z
    2.000000    0.000000    0.000000    0.000000
    2.100000    0.000000    0.000000    0.000000
    2.200000    0.000000    0.000000    0.000000
    2.300000    0.000000    0.000000    0.000000
    2.400000    0.000000    0.000000    0.000000
    2.500000    0.000000    0.000000    0.000000
    2.600000    0.000116    0.000110    0.000119
    2.700000    0.004154    0.004376    0.005765
    2.800000    0.029099    0.053463    0.112661
    2.900000    0.072924    0.305358    0.809634
    3.000000    0.081072    0.487129    1.411570
    3.100000    0.070313    0.364323    1.028219
    3.200000    0.095976    0.457372    0.855759
    3.300000    0.133057    0.457267    0.565245
    3.400000    0.217432    0.550667    0.621624
    3.500000    0.282291    0.705011    1.260327
    3.600000    0.302726    0.712130    1.155369
    3.700000    0.434353    0.644951    0.878760
    3.800000    0.635271    0.748347    1.392401
    3.900000    0.859184    0.682996    2.057912
    4.000000    0.981317    0.680917    1.988643
    4.100000    1.217441    0.858137    2.025956
    4.200000    1.656020    1.042922    2.176190
    4.300000    1.952830    1.094158    2.158230
    4.400000    1.825962    1.095733    1.659713
    4.500000    1.795763    1.487761    1.613995
    4.600000    1.786690    1.863362    1.534906
    4.700000    1.722484    2.024059    1.629725
    4.800000    1.615880    2.187751    1.785135
    4.900000    1.500790    2.076679    1.673765
    5.000000    1.567463    2.269085    1.649149
    5.100000    1.822185    2.299825    1.789138
    5.200000    1.971030    2.009109    1.823768
    5.300000    1.859078    1.864302    1.663164
    5.400000    1.800912    1.943264    1.507342
    5.500000    1.908299    1.915684    1.432075
    5.600000    1.793380    1.831337    1.382286
    5.700000    1.769923    1.723339    1.572280
    5.800000    1.816367    1.722170    1.631902
    5.900000    1.767525    1.881438    1.575159
    6.000000    1.770975    1.929917    1.747725
    6.100000    1.727950    1.808439    1.828415
    6.200000    1.748104    1.753349    1.851757
    6.300000    1.836089    1.766865    1.853011
    6.400000    1.838701    1.752707    1.714331
    6.500000    1.820991    1.793597    1.626389
    6.600000    1.754576    1.812972    1.699865
    6.700000    1.789257    1.885072    1.724719
    6.800000    1.848589    1.890117    1.795609
    6.900000    1.936987    1.905685    1.887109
    7.000000    1.901440    1.831909    1.909116
    7.100000    1.958925    1.716903    1.940592
    7.200000    2.109530    1.771036    2.056171
```

### At 300 K, pattern 2, reversed

The least gap on the mesh is 2.8895 eV. VASP printed these diagonal components:

```
  frequency dependent IMAGINARY DIELECTRIC FUNCTION (independent particle, no local field effects) density-density
     E(ev)      X         Y         Z
    2.000000    0.000000    0.000000    0.000000
    2.100000    0.000000    0.000000    0.000000
    2.200000    0.000000    0.000000    0.000000
    2.300000    0.000000    0.000000    0.000000
    2.400000    0.000000    0.000000    0.000000
    2.500000    0.000000    0.000000    0.000000
    2.600000    0.000008    0.000004    0.000001
    2.700000    0.001000    0.000570    0.000164
    2.800000    0.018602    0.014575    0.010774
    2.900000    0.077984    0.128224    0.153013
    3.000000    0.119207    0.462729    0.493790
    3.100000    0.084484    0.672857    0.647296
    3.200000    0.078014    0.411124    0.622549
    3.300000    0.106907    0.294344    0.737829
    3.400000    0.148999    0.320960    1.483894
    3.500000    0.154578    0.541283    2.110586
    3.600000    0.223706    0.874796    2.047262
    3.700000    0.317970    0.890867    1.925395
    3.800000    0.359821    0.621324    1.647111
    3.900000    0.383344    0.523382    1.346726
    4.000000    0.572436    0.665753    1.367938
    4.100000    0.842648    0.732000    1.478444
    4.200000    1.182928    0.809950    1.377144
    4.300000    1.498507    0.975239    1.206333
    4.400000    1.776231    1.303511    1.218836
    4.500000    2.024891    1.796197    1.533378
    4.600000    2.044842    2.311509    1.760841
    4.700000    2.195343    2.128651    1.898998
    4.800000    2.157413    2.007495    1.918031
    4.900000    2.117240    1.870562    1.816946
    5.000000    2.085959    2.142572    1.912694
    5.100000    2.037386    2.121646    2.080768
    5.200000    2.080211    2.171060    2.008411
    5.300000    1.874323    2.281860    1.776155
    5.400000    1.787256    2.270128    1.687553
    5.500000    1.818946    2.222452    1.703652
    5.600000    1.771862    2.092314    1.540683
    5.700000    1.962256    1.858217    1.611979
    5.800000    1.975398    1.922972    1.648811
    5.900000    1.914102    1.833450    1.697314
    6.000000    1.834260    1.747576    1.585739
    6.100000    1.722188    1.799776    1.588443
    6.200000    1.700604    1.876975    1.624189
    6.300000    1.618001    1.978280    1.522927
    6.400000    1.639414    1.958261    1.542406
    6.500000    1.805799    1.972007    1.626801
    6.600000    1.974602    1.937785    1.768526
    6.700000    2.054584    1.972169    1.957254
    6.800000    2.111720    1.903621    1.999455
    6.900000    2.118546    1.842363    1.941104
    7.000000    2.121798    1.794321    1.889900
    7.100000    2.063328    1.926666    1.911751
    7.200000    2.060473    1.923573    1.880626
```

### The onset and the weight

VASP's data file has the same curves more finely. Averaged over the three directions, over steps of 0.02 eV, and over each pair of arrangements, they are:

```
E (eV), at rest, pattern 1, pattern 2
2.46 0.0000 0.0001 0.0000
2.48 0.0000 0.0002 0.0000
2.50 0.0000 0.0005 0.0000
2.52 0.0000 0.0009 0.0000
2.54 0.0000 0.0019 0.0000
2.56 0.0000 0.0035 0.0000
2.58 0.0000 0.0062 0.0000
2.60 0.0000 0.0103 0.0001
2.62 0.0000 0.0164 0.0001
2.64 0.0000 0.0248 0.0003
2.66 0.0000 0.0359 0.0007
2.68 0.0000 0.0500 0.0014
2.70 0.0000 0.0669 0.0027
2.72 0.0000 0.0862 0.0050
2.74 0.0000 0.1074 0.0087
2.76 0.0000 0.1293 0.0149
2.78 0.0000 0.1512 0.0249
2.80 0.0000 0.1724 0.0404
2.82 0.0000 0.1926 0.0634
2.84 0.0000 0.2118 0.0963
2.86 0.0000 0.2302 0.1402
2.88 0.0000 0.2474 0.1950
2.90 0.0000 0.2625 0.2581
2.92 0.0000 0.2742 0.3248
2.94 0.0000 0.2808 0.3887
2.96 0.0001 0.2811 0.4434
2.98 0.0003 0.2752 0.4839
3.00 0.0008 0.2644 0.5083
3.02 0.0021 0.2515 0.5177
3.04 0.0050 0.2401 0.5153
3.06 0.0113 0.2336 0.5056
3.08 0.0236 0.2342 0.4922
3.10 0.0463 0.2431 0.4780
3.12 0.0848 0.2603 0.4643
3.14 0.1454 0.2852 0.4520
3.16 0.2328 0.3174 0.4408
3.18 0.3486 0.3572 0.4304
3.20 0.4883 0.4048 0.4201
3.22 0.6408 0.4603 0.4093
3.24 0.7896 0.5226 0.3983
3.26 0.9162 0.5890 0.3883
3.28 1.0054 0.6557 0.3821
3.30 1.0493 0.7187 0.3831
3.32 1.0489 0.7751 0.3946
3.34 1.0130 0.8244 0.4186
3.36 0.9549 0.8680 0.4551
3.38 0.8884 0.9087 0.5024
3.40 0.8248 0.9487 0.5576
3.42 0.7710 0.9886 0.6175
3.44 0.7292 1.0261 0.6792
3.46 0.6978 1.0572 0.7395
3.48 0.6730 1.0772 0.7949
3.50 0.6506 1.0826 0.8416
3.52 0.6275 1.0728 0.8761
3.54 0.6024 1.0501 0.8964
3.56 0.5757 1.0192 0.9027
3.58 0.5487 0.9854 0.8978
3.60 0.5227 0.9536 0.8859
3.62 0.4995 0.9270 0.8717
3.64 0.4805 0.9069 0.8592
3.66 0.4680 0.8934 0.8508
3.68 0.4660 0.8866 0.8474
3.70 0.4799 0.8866 0.8490
3.72 0.5164 0.8940 0.8548
3.74 0.5813 0.9096 0.8637
3.76 0.6769 0.9336 0.8748
3.78 0.7998 0.9650 0.8873
3.80 0.9400 1.0014 0.9008
3.82 1.0825 1.0387 0.9152
3.84 1.2101 1.0719 0.9305
3.86 1.3077 1.0964 0.9462
3.88 1.3647 1.1086 0.9614
3.90 1.3770 1.1070 0.9755
3.92 1.3470 1.0927 0.9879
3.94 1.2833 1.0689 0.9994
3.96 1.1985 1.0407 1.0112
3.98 1.1080 1.0139 1.0252
4.00 1.0262 0.9945 1.0431
4.02 0.9642 0.9867 1.0658
4.04 0.9274 0.9925 1.0933
4.06 0.9151 1.0110 1.1245
4.08 0.9222 1.0386 1.1580
4.10 0.9413 1.0703 1.1924
4.12 0.9658 1.1016 1.2270
4.14 0.9917 1.1296 1.2617
4.16 1.0172 1.1537 1.2976
4.18 1.0424 1.1761 1.3352
4.20 1.0680 1.2000 1.3741
4.22 1.0943 1.2286 1.4120
4.24 1.1208 1.2633 1.4448
4.26 1.1456 1.3035 1.4683
4.28 1.1663 1.3465 1.4801
4.30 1.1802 1.3887 1.4804
4.32 1.1851 1.4270 1.4729
4.34 1.1806 1.4598 1.4635
4.36 1.1686 1.4866 1.4586
4.38 1.1538 1.5081 1.4634
4.40 1.1425 1.5245 1.4808
4.42 1.1414 1.5358 1.5110
4.44 1.1558 1.5422 1.5522
4.46 1.1883 1.5443 1.6013
4.48 1.2383 1.5438 1.6546
4.50 1.3018 1.5435 1.7085
4.52 1.3722 1.5458 1.7594
4.54 1.4407 1.5524 1.8043
4.56 1.4989 1.5636 1.8404
4.58 1.5407 1.5789 1.8666
4.60 1.5645 1.5973 1.8832
4.62 1.5737 1.6188 1.8929
4.64 1.5760 1.6435 1.8997
4.66 1.5812 1.6721 1.9073
4.68 1.5979 1.7051 1.9186
4.70 1.6316 1.7424 1.9333
4.72 1.6834 1.7839 1.9488
4.74 1.7502 1.8286 1.9611
4.76 1.8257 1.8755 1.9658
4.78 1.9023 1.9229 1.9604
4.80 1.9719 1.9682 1.9448
4.82 2.0275 2.0084 1.9216
4.84 2.0637 2.0405 1.8950
4.86 2.0771 2.0626 1.8702
4.88 2.0678 2.0750 1.8519
4.90 2.0398 2.0807 1.8434
4.92 2.0012 2.0840 1.8464
4.94 1.9627 2.0897 1.8604
4.96 1.9346 2.1010 1.8828
4.98 1.9241 2.1184 1.9099
5.00 1.9334 2.1396 1.9377
5.02 1.9598 2.1609 1.9630
5.04 1.9980 2.1785 1.9843
5.06 2.0422 2.1907 2.0013
5.08 2.0873 2.1976 2.0147
5.10 2.1290 2.2009 2.0250
5.12 2.1633 2.2022 2.0318
5.14 2.1863 2.2022 2.0346
5.16 2.1947 2.2001 2.0323
5.18 2.1879 2.1939 2.0242
5.20 2.1686 2.1815 2.0103
5.22 2.1423 2.1620 1.9910
5.24 2.1157 2.1358 1.9672
5.26 2.0947 2.1049 1.9406
5.28 2.0820 2.0721 1.9130
5.30 2.0770 2.0400 1.8867
5.32 2.0770 2.0103 1.8641
5.34 2.0789 1.9833 1.8470
5.36 2.0807 1.9584 1.8363
5.38 2.0825 1.9349 1.8320
5.40 2.0859 1.9122 1.8330
5.42 2.0924 1.8900 1.8371
5.44 2.1020 1.8682 1.8418
5.46 2.1123 1.8464 1.8442
5.48 2.1197 1.8245 1.8418
5.50 2.1203 1.8028 1.8331
5.52 2.1123 1.7820 1.8181
5.54 2.0966 1.7633 1.7981
5.56 2.0764 1.7484 1.7757
5.58 2.0559 1.7386 1.7539
5.60 2.0385 1.7349 1.7357
5.62 2.0254 1.7374 1.7237
5.64 2.0155 1.7453 1.7197
5.66 2.0055 1.7570 1.7239
5.68 1.9905 1.7698 1.7348
5.70 1.9657 1.7805 1.7497
5.72 1.9275 1.7864 1.7649
5.74 1.8752 1.7857 1.7771
5.76 1.8123 1.7785 1.7847
5.78 1.7459 1.7668 1.7873
5.80 1.6862 1.7538 1.7862
5.82 1.6440 1.7430 1.7832
5.84 1.6271 1.7369 1.7801
5.86 1.6384 1.7367 1.7781
5.88 1.6737 1.7420 1.7775
5.90 1.7228 1.7510 1.7782
5.92 1.7725 1.7612 1.7792
5.94 1.8107 1.7701 1.7796
5.96 1.8298 1.7760 1.7783
5.98 1.8286 1.7776 1.7748
6.00 1.8114 1.7748 1.7693
6.02 1.7849 1.7682 1.7625
6.04 1.7560 1.7590 1.7557
6.06 1.7287 1.7491 1.7502
6.08 1.7040 1.7403 1.7469
6.10 1.6805 1.7339 1.7460
6.12 1.6559 1.7302 1.7473
6.14 1.6285 1.7284 1.7501
6.16 1.5983 1.7272 1.7534
6.18 1.5675 1.7254 1.7565
6.20 1.5397 1.7223 1.7591
6.22 1.5195 1.7187 1.7611
6.24 1.5108 1.7161 1.7626
6.26 1.5158 1.7166 1.7636
6.28 1.5346 1.7218 1.7637
6.30 1.5650 1.7325 1.7624
6.32 1.6032 1.7478 1.7594
6.34 1.6447 1.7662 1.7548
6.36 1.6850 1.7850 1.7492
6.38 1.7204 1.8021 1.7441
6.40 1.7487 1.8155 1.7412
6.42 1.7681 1.8246 1.7416
6.44 1.7781 1.8295 1.7459
6.46 1.7786 1.8310 1.7536
6.48 1.7704 1.8301 1.7635
6.50 1.7550 1.8276 1.7742
6.52 1.7348 1.8248 1.7846
6.54 1.7135 1.8224 1.7943
6.56 1.6946 1.8217 1.8037
6.58 1.6818 1.8234 1.8136
6.60 1.6774 1.8279 1.8249
6.62 1.6819 1.8351 1.8380
6.64 1.6942 1.8445 1.8529
6.66 1.7115 1.8555 1.8686
6.68 1.7307 1.8674 1.8837
6.70 1.7485 1.8799 1.8970
6.72 1.7624 1.8928 1.9073
6.74 1.7703 1.9057 1.9143
6.76 1.7709 1.9178 1.9187
6.78 1.7639 1.9284 1.9218
6.80 1.7499 1.9367 1.9249
6.82 1.7314 1.9422 1.9287
6.84 1.7114 1.9451 1.9330
6.86 1.6935 1.9459 1.9368
6.88 1.6799 1.9450 1.9390
6.90 1.6718 1.9431 1.9384
6.92 1.6689 1.9402 1.9348
6.94 1.6708 1.9366 1.9287
6.96 1.6775 1.9321 1.9213
6.98 1.6898 1.9270 1.9141
7.00 1.7087 1.9217 1.9082
7.02 1.7348 1.9170 1.9049
7.04 1.7676 1.9142 1.9046
7.06 1.8047 1.9144 1.9072
7.08 1.8433 1.9185 1.9125
7.10 1.8800 1.9265 1.9198
7.12 1.9119 1.9377 1.9286
7.14 1.9373 1.9505 1.9384
7.16 1.9559 1.9627 1.9486
7.18 1.9688 1.9722 1.9584
```

Each is summed from zero, a row standing for 0.01 eV on either side, and the table gives the photon energy by which the area reaches each value. Areas are used since the mesh leaves spikes in the curve itself.

| Area under ε₂ from zero (eV) | Reached at rest by (eV) | At 300 K, pattern 1 (eV) | At 300 K, pattern 2 (eV) | Shift (meV) |
| --- | --- | --- | --- | --- |
| 0.01 | 3.165 | 2.764 | 2.880 | −343 ± 58 |
| 0.03 | 3.213 | 2.870 | 2.947 | −304 ± 38 |
| 0.1 | 3.295 | 3.141 | 3.089 | −180 ± 26 |
| 0.3 | 3.541 | 3.440 | 3.494 | −74 ± 27 |
| 1 | 4.300 | 4.133 | 4.199 | −134 ± 33 |
| 3 | 5.419 | 5.262 | 5.305 | −135 ± 22 |

The area in each window, in eV, shows how the motion changes the absorption there.

| Window (eV) | At rest | At 300 K |
| --- | --- | --- |
| 2.5 to 3.0 | 0.0000 | 0.0600 ± 0.0050 |
| 3.0 to 3.5 | 0.2743 | 0.2743 ± 0.0241 |
| 3.5 to 4.0 | 0.4181 | 0.4778 ± 0.0215 |
| 4.0 to 4.5 | 0.5436 | 0.6668 ± 0.0222 |
| 4.5 to 5.0 | 0.8845 | 0.9329 ± 0.0109 |
| 5.0 to 5.5 | 1.0497 | 0.9991 ± 0.0334 |
| 5.5 to 6.0 | 0.9389 | 0.8826 ± 0.0023 |
| 6.0 to 6.5 | 0.8314 | 0.8789 ± 0.0016 |
| 6.5 to 7.0 | 0.8563 | 0.9448 ± 0.0015 |

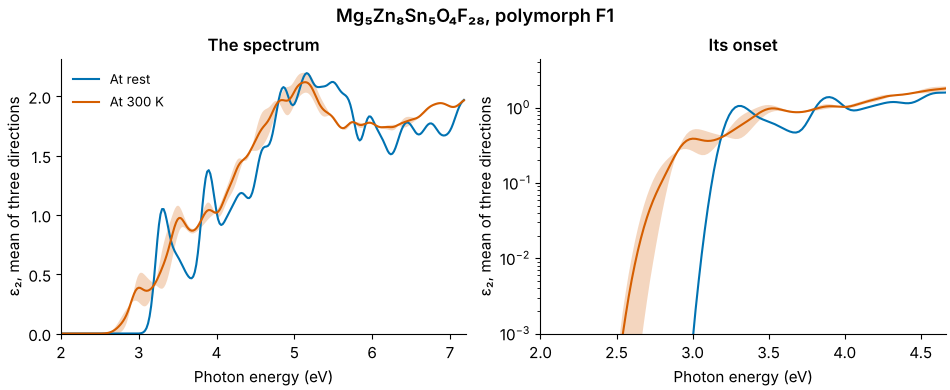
The imaginary part of the permittivity in a supercell of 100 atoms, at rest and displaced as at 300 K, on a linear and a logarithmic scale. The shading spans the two pairs of arrangements. Both curves have the same Gaussian smearing of 0.1 eV.

### Limits

The mesh's least gap at rest is 3.21 eV, against 3.21 eV at the wave vectors where the gap's shift is followed. A mesh this coarse can leave false peaks in either curve, and no finer one was tried.

The smallest areas can follow the smearing's tail and each arrangement's outermost levels, whose least gaps on the mesh are 2.72, 2.68, 2.82 and 2.89 eV. Those depend on the supercell's size, so these shifts aren't the gap's.

Electrons and holes don't interact, the gap is that of r²SCAN+rVV10, and spin–orbit coupling, thermal expansion and polar waves longer than the supercell are left out.

The bars are half the difference between two pairs of arrangements, and at least one in the last digit. They cover sampling alone, and two pairs can agree by chance.

The displacements are those of PET-MAD's harmonic phonons, and DFT's restoring work on them is 1.23 times the harmonic one.

### Wall time and hardware

VASP, r²SCAN+rVV10, self-consistent density and optical spectrum of a supercell of 100 atoms: 48 min of wall time in one run, on 60 virtual x86-64 CPUs of shared hosts, with one rank on each or on every other one
VASP, r²SCAN+rVV10, self-consistent density and optical spectrum of a supercell of 100 atoms: a median of 60.5 min of wall time each (52 to 76 over 4 runs, to the nearest minute), on 16 virtual x86-64 CPUs of shared hosts
